# The orderings of NaCr3Cl8O on framework F3

The nominal charges in NaCr3Cl8O are Na +1, Cr +3, Cl -1 and O -2. This lists ways in which its elements can be arranged on one framework, each relaxed, atoms and cell together. These energies come from a learned interatomic potential, not from DFT, and are for static structures at zero pressure.

Framework F3 was taken from state S20. In its cell of 52 atoms, O and Cl share sites, which gives 58905 arrangements. With the shared sites taken as alike it has space group P1, and 2 symmetry operations map the cell on itself. 1080 distinct ones were relaxed. A lattice cluster expansion proposed most of them, by importance sampling, but every energy is the potential's own. In 31 the atoms left the framework as they relaxed.

The mean cell, in Å and degrees: a 9.113, b 9.280, c 13.757, α 96.8, β 99.8, γ 100.2
Its other atoms, in fractional coordinates:
Na 0.314 0.626 0.871
Na 0.977 0.638 0.229
Na 0.801 0.129 0.884
Na 0.481 0.135 0.211
Cr 0.241 0.316 0.097
Cr 0.075 0.818 0.760
Cr 0.298 0.149 0.873
Cr 0.139 0.646 0.543
Cr 0.473 0.651 0.212
Cr 0.420 0.818 0.440
Cr 0.744 0.818 0.096
Cr 0.574 0.319 0.762
Cr 0.796 0.648 0.873
Cr 0.638 0.150 0.546
Cr 0.975 0.152 0.213
Cr 0.921 0.318 0.440
The shared sites:
1 0.608 0.741 0.937
2 0.277 0.734 0.275
3 0.982 0.547 0.399
4 0.112 0.235 0.369
5 0.509 0.092 0.819
6 0.230 0.915 0.915
7 0.137 0.053 0.722
8 0.858 0.870 0.813
9 0.940 0.740 0.032
10 0.276 0.740 0.705
11 0.937 0.729 0.601
12 0.206 0.866 0.489
13 0.578 0.920 0.583
14 0.677 0.594 0.150
15 0.304 0.555 0.062
16 0.356 0.593 0.493
17 0.028 0.372 0.151
18 0.405 0.411 0.251
19 0.099 0.239 0.934
20 0.778 0.238 0.277
21 0.474 0.053 0.396
22 0.616 0.737 0.369
23 0.007 0.593 0.816
24 0.731 0.417 0.917
25 0.634 0.553 0.726
26 0.361 0.367 0.815
27 0.430 0.236 0.032
28 0.776 0.240 0.706
29 0.440 0.230 0.605
30 0.705 0.376 0.491
31 0.081 0.416 0.584
32 0.175 0.099 0.151
33 0.805 0.055 0.066
34 0.851 0.098 0.493
35 0.529 0.870 0.151
36 0.908 0.912 0.253

Each line gives the elements on the shared sites in that order, the space group before relaxing if it isn't P1, the number of arrangements that symmetry makes the same as this one, the relaxed volume in Å³/atom, and the energy in meV per atom above the lowest state of NaCr3Cl8O that the search found. These are the 100 lowest of the 1080, in no order.

Cl Cl Cl Cl Cl Cl Cl O Cl Cl Cl Cl Cl Cl O Cl Cl Cl Cl Cl Cl Cl Cl Cl Cl Cl Cl O Cl Cl Cl Cl Cl Cl Cl O, ×2, 20.74, +13.2
Cl Cl O Cl Cl Cl Cl Cl Cl Cl Cl Cl Cl Cl Cl Cl Cl Cl O Cl Cl Cl Cl Cl Cl O Cl Cl Cl Cl Cl Cl Cl Cl O Cl, ×2, 20.64, +11.7
Cl Cl Cl Cl Cl O Cl O Cl Cl Cl Cl Cl Cl Cl Cl O Cl Cl Cl Cl Cl Cl Cl Cl Cl Cl Cl Cl Cl Cl Cl Cl Cl O Cl, ×2, 20.82, +11.4
Cl Cl Cl Cl Cl Cl Cl O Cl Cl Cl Cl Cl Cl Cl Cl O O Cl Cl Cl Cl Cl Cl Cl O Cl Cl Cl Cl Cl Cl Cl Cl Cl Cl, ×2, 20.92, +12.3
Cl Cl Cl Cl Cl Cl Cl Cl O O Cl Cl Cl Cl Cl Cl O Cl Cl Cl Cl Cl Cl Cl Cl Cl Cl O Cl Cl Cl Cl Cl Cl Cl Cl, ×2, 20.55, +7.1, left the framework
Cl Cl Cl Cl Cl Cl Cl Cl Cl O Cl Cl Cl Cl Cl Cl O Cl Cl Cl O Cl Cl Cl Cl Cl Cl Cl Cl Cl Cl Cl O Cl Cl Cl, ×2, 20.89, +13.4
O O Cl Cl Cl Cl Cl Cl Cl Cl Cl Cl Cl Cl Cl Cl Cl Cl Cl O Cl Cl Cl Cl Cl O Cl Cl Cl Cl Cl Cl Cl Cl Cl Cl, ×2, 20.83, +10.3
O O Cl Cl Cl Cl Cl Cl Cl Cl Cl Cl Cl Cl Cl Cl Cl Cl O Cl O Cl Cl Cl Cl Cl Cl Cl Cl Cl Cl Cl Cl Cl Cl Cl, ×2, 20.68, +11.4
Cl Cl Cl Cl Cl Cl Cl Cl O O Cl Cl Cl Cl Cl Cl Cl Cl O O Cl Cl Cl Cl Cl Cl Cl Cl Cl Cl Cl Cl Cl Cl Cl Cl, ×2, 20.56, +3.8, left the framework
Cl Cl Cl Cl Cl Cl Cl Cl Cl O Cl Cl Cl Cl Cl Cl O Cl Cl Cl Cl Cl Cl Cl Cl Cl Cl O Cl Cl Cl Cl Cl Cl O Cl, ×1, 20.73, +5.4
O O Cl Cl O Cl Cl Cl Cl Cl Cl Cl Cl Cl Cl Cl Cl Cl Cl Cl O Cl Cl Cl Cl Cl Cl Cl Cl Cl Cl Cl Cl Cl Cl Cl, ×2, 20.67, +12.5
Cl Cl Cl Cl Cl Cl Cl O Cl Cl Cl Cl Cl O Cl Cl Cl Cl Cl Cl Cl Cl Cl Cl Cl O Cl Cl Cl Cl Cl O Cl Cl Cl Cl, ×1, 20.68, +3.5, left the framework
Cl Cl Cl Cl Cl Cl Cl O Cl Cl Cl Cl Cl Cl Cl Cl O Cl Cl Cl Cl Cl Cl Cl Cl Cl Cl O Cl Cl Cl Cl Cl Cl O Cl, ×2, 20.74, +12.5
Cl Cl Cl Cl Cl Cl Cl O Cl Cl Cl Cl Cl Cl O Cl O Cl Cl Cl Cl Cl Cl Cl Cl Cl Cl Cl Cl Cl Cl Cl Cl Cl O Cl, ×2, 20.52, +14.0
Cl O Cl Cl O Cl Cl Cl Cl O Cl Cl Cl Cl Cl Cl O Cl Cl Cl Cl Cl Cl Cl Cl Cl Cl Cl Cl Cl Cl Cl Cl Cl Cl Cl, ×2, 20.86, +14.4
O O Cl Cl Cl Cl Cl Cl Cl Cl Cl Cl Cl Cl Cl Cl Cl Cl Cl O Cl Cl Cl Cl Cl Cl O Cl Cl Cl Cl Cl Cl Cl Cl Cl, ×2, 20.78, +14.3
O O Cl Cl Cl Cl Cl Cl Cl Cl Cl Cl Cl Cl Cl Cl Cl Cl O O Cl Cl Cl Cl Cl Cl Cl Cl Cl Cl Cl Cl Cl Cl Cl Cl, ×1, 20.78, +4.4
Cl Cl Cl Cl Cl Cl Cl O Cl Cl Cl Cl Cl Cl Cl Cl Cl Cl Cl O O Cl Cl Cl Cl Cl Cl Cl Cl Cl Cl Cl Cl Cl Cl O, ×2, 20.88, +14.9
Cl Cl Cl Cl Cl Cl Cl O Cl Cl Cl Cl Cl Cl Cl Cl Cl Cl Cl O Cl Cl Cl Cl Cl O Cl Cl Cl Cl Cl Cl Cl Cl O Cl, ×2, 20.79, +12.6
Cl O Cl Cl Cl Cl Cl O Cl Cl Cl Cl Cl Cl O Cl Cl Cl Cl O Cl Cl Cl Cl Cl Cl Cl Cl Cl Cl Cl Cl Cl Cl Cl Cl, ×2, 20.62, +11.4
Cl Cl O Cl Cl Cl Cl O Cl Cl Cl Cl Cl Cl Cl Cl O Cl Cl Cl Cl Cl Cl Cl Cl Cl Cl Cl Cl Cl Cl Cl Cl Cl O Cl, ×2, 20.73, +12.9
Cl Cl O Cl Cl Cl Cl Cl Cl Cl Cl Cl Cl Cl O Cl Cl Cl Cl Cl O Cl Cl Cl Cl Cl Cl Cl Cl Cl Cl Cl O Cl Cl Cl, ×1, 20.56, +14.0
Cl O Cl Cl O Cl Cl Cl Cl Cl Cl Cl Cl Cl Cl Cl Cl Cl Cl O Cl Cl O Cl Cl Cl Cl Cl Cl Cl Cl Cl Cl Cl Cl Cl, ×1, 20.52, +4.0, left the framework
Cl Cl Cl Cl Cl Cl Cl Cl Cl Cl Cl Cl Cl Cl O Cl Cl Cl O Cl O Cl Cl Cl Cl Cl Cl Cl Cl Cl Cl Cl Cl Cl Cl O, ×2, 20.69, +11.5
O O Cl Cl O Cl Cl Cl Cl Cl Cl Cl Cl Cl Cl Cl Cl Cl Cl O Cl Cl Cl Cl Cl Cl Cl Cl Cl Cl Cl Cl Cl Cl Cl Cl, ×2, 20.91, +8.4
Cl Cl Cl Cl Cl Cl Cl Cl O O Cl Cl Cl Cl Cl Cl Cl Cl Cl O Cl Cl Cl Cl Cl O Cl Cl Cl Cl Cl Cl Cl Cl Cl Cl, ×2, 20.87, +14.2
Cl Cl O Cl Cl Cl Cl O Cl Cl Cl Cl Cl Cl Cl Cl Cl O Cl Cl Cl Cl Cl Cl Cl Cl Cl Cl Cl Cl Cl Cl O Cl Cl Cl, ×2, 20.84, +11.7
Cl O Cl Cl Cl Cl Cl Cl Cl O Cl Cl Cl Cl Cl Cl Cl Cl O Cl Cl Cl Cl Cl Cl Cl Cl Cl Cl Cl Cl Cl Cl Cl O Cl, ×2, 20.68, +14.6
Cl Cl Cl Cl Cl Cl Cl O Cl Cl Cl Cl Cl Cl Cl Cl Cl Cl O Cl O Cl Cl Cl Cl Cl Cl Cl Cl Cl Cl Cl Cl Cl Cl O, ×2, 20.85, +11.3
Cl Cl Cl Cl Cl Cl Cl O Cl Cl Cl Cl Cl Cl Cl Cl Cl Cl Cl O Cl Cl Cl Cl Cl O Cl Cl Cl Cl Cl Cl Cl Cl Cl O, ×2, 20.71, +14.0
Cl O Cl Cl Cl Cl Cl O Cl Cl Cl Cl Cl Cl Cl Cl Cl Cl Cl Cl Cl Cl Cl Cl Cl O Cl Cl Cl Cl Cl O Cl Cl Cl Cl, ×2, 20.96, +10.6
Cl Cl Cl Cl Cl Cl Cl Cl Cl O Cl Cl Cl Cl Cl Cl Cl Cl Cl Cl Cl Cl Cl Cl Cl Cl Cl O Cl Cl Cl O Cl Cl O Cl, ×2, 20.82, +14.4
Cl Cl Cl Cl Cl Cl Cl O Cl Cl Cl Cl Cl O Cl Cl O Cl Cl Cl Cl Cl Cl Cl Cl O Cl Cl Cl Cl Cl Cl Cl Cl Cl Cl, ×2, 20.79, +14.3
Cl Cl Cl Cl Cl Cl Cl Cl Cl Cl Cl Cl Cl Cl Cl Cl Cl O Cl Cl O Cl O Cl Cl Cl Cl Cl Cl Cl Cl Cl O Cl Cl Cl, ×2, 20.72, +14.8
Cl Cl Cl Cl Cl Cl Cl Cl Cl O Cl Cl Cl Cl Cl Cl Cl Cl O Cl O Cl Cl Cl Cl Cl Cl Cl Cl Cl Cl Cl Cl Cl Cl O, ×2, 20.77, +6.1
O Cl O Cl Cl Cl Cl Cl Cl Cl Cl Cl Cl Cl Cl Cl Cl Cl O Cl Cl Cl Cl Cl Cl Cl Cl Cl Cl Cl Cl Cl Cl Cl O Cl, ×2, 20.72, +9.5
Cl Cl Cl Cl Cl Cl Cl O Cl Cl Cl Cl Cl Cl Cl Cl O Cl Cl O Cl Cl Cl Cl Cl O Cl Cl Cl Cl Cl Cl Cl Cl Cl Cl, ×2, 20.58, +12.9
Cl O Cl Cl Cl Cl Cl O Cl Cl Cl Cl Cl Cl Cl Cl O Cl Cl O Cl Cl Cl Cl Cl Cl Cl Cl Cl Cl Cl Cl Cl Cl Cl Cl, ×2, 20.71, +12.6
Cl Cl O Cl Cl Cl Cl Cl Cl Cl Cl Cl Cl Cl O Cl Cl Cl Cl Cl Cl Cl Cl Cl Cl O Cl Cl Cl Cl Cl Cl O Cl Cl Cl, ×2, 20.69, +12.0
Cl Cl O Cl Cl Cl Cl O Cl Cl Cl Cl Cl Cl O Cl Cl Cl Cl Cl Cl Cl Cl Cl Cl Cl Cl Cl Cl Cl Cl Cl Cl Cl O Cl, ×2, 20.58, +12.0
O Cl O Cl Cl Cl Cl Cl Cl Cl Cl Cl Cl Cl O Cl Cl Cl O Cl Cl Cl Cl Cl Cl Cl Cl Cl Cl Cl Cl Cl Cl Cl Cl Cl, ×2, 20.77, +11.5
O Cl O Cl Cl Cl Cl Cl Cl Cl Cl Cl Cl Cl Cl Cl Cl Cl Cl Cl Cl Cl Cl Cl Cl Cl O O Cl Cl Cl Cl Cl Cl Cl Cl, ×2, 20.69, +7.6
Cl Cl Cl Cl Cl O Cl Cl Cl Cl Cl Cl Cl Cl Cl Cl Cl Cl Cl Cl Cl Cl Cl Cl Cl Cl Cl O Cl Cl Cl Cl Cl Cl O O, ×2, 20.62, +9.9, left the framework
Cl Cl Cl Cl Cl Cl Cl Cl Cl Cl Cl Cl Cl Cl O Cl Cl Cl Cl Cl O Cl Cl Cl Cl Cl Cl Cl Cl Cl Cl Cl O Cl Cl O, ×2, 20.81, +14.2
O Cl Cl Cl Cl Cl Cl Cl Cl O Cl Cl Cl Cl Cl Cl O Cl O Cl Cl Cl Cl Cl Cl Cl Cl Cl Cl Cl Cl Cl Cl Cl Cl Cl, ×2, 20.76, +14.6
Cl Cl Cl Cl Cl Cl Cl Cl O Cl Cl Cl Cl Cl O Cl Cl Cl O O Cl Cl Cl Cl Cl Cl Cl Cl Cl Cl Cl Cl Cl Cl Cl Cl, ×2, 20.63, +13.5
Cl Cl Cl Cl Cl Cl Cl O Cl Cl Cl Cl Cl Cl Cl Cl Cl Cl Cl Cl O Cl Cl Cl Cl O Cl Cl Cl Cl Cl Cl Cl Cl Cl O, ×2, 20.76, +9.2
O Cl O Cl Cl Cl Cl Cl Cl Cl Cl Cl Cl Cl O Cl Cl Cl Cl Cl Cl Cl Cl Cl Cl O Cl Cl Cl Cl Cl Cl Cl Cl Cl Cl, ×2, 20.93, +13.0
Cl O Cl Cl Cl Cl Cl Cl Cl Cl Cl Cl Cl Cl Cl Cl Cl Cl O O Cl Cl Cl Cl Cl O Cl Cl Cl Cl Cl Cl Cl Cl Cl Cl, ×2, 20.61, +11.3
Cl Cl O Cl Cl Cl Cl Cl Cl Cl Cl Cl Cl Cl O Cl Cl Cl Cl Cl Cl Cl Cl Cl Cl Cl O Cl Cl Cl Cl Cl O Cl Cl Cl, ×2, 20.84, +14.9
Cl Cl Cl Cl Cl Cl Cl Cl O O Cl Cl Cl Cl Cl Cl Cl Cl O Cl Cl Cl Cl Cl Cl Cl O Cl Cl Cl Cl Cl Cl Cl Cl Cl, ×2, 20.69, +8.3, left the framework
O Cl Cl Cl Cl Cl Cl Cl Cl O Cl Cl Cl Cl Cl Cl Cl Cl Cl O Cl Cl Cl Cl Cl Cl Cl O Cl Cl Cl Cl Cl Cl Cl Cl, ×2, 20.86, +13.5
Cl Cl Cl Cl Cl Cl Cl Cl Cl O Cl Cl Cl Cl Cl Cl Cl Cl O Cl O Cl Cl Cl Cl Cl Cl Cl Cl Cl Cl Cl O Cl Cl Cl, ×2, 20.83, +11.7
O O O Cl Cl Cl Cl Cl Cl Cl Cl Cl Cl Cl Cl Cl Cl Cl O Cl Cl Cl Cl Cl Cl Cl Cl Cl Cl Cl Cl Cl Cl Cl Cl Cl, ×2, 20.82, +11.7
Cl Cl O Cl Cl Cl Cl O Cl Cl Cl Cl Cl Cl Cl Cl Cl Cl Cl Cl Cl Cl Cl Cl Cl O Cl Cl Cl Cl Cl Cl Cl Cl O Cl, ×2, 20.66, +10.3
Cl O Cl Cl Cl Cl Cl Cl Cl O Cl Cl Cl Cl Cl Cl Cl Cl Cl O Cl Cl Cl Cl Cl Cl Cl Cl Cl Cl Cl Cl O Cl Cl Cl, ×2, 20.80, +14.7
Cl Cl Cl Cl Cl Cl Cl Cl Cl O Cl Cl Cl O Cl Cl Cl Cl O O Cl Cl Cl Cl Cl Cl Cl Cl Cl Cl Cl Cl Cl Cl Cl Cl, ×2, 21.10, +13.8
O O Cl Cl Cl Cl Cl Cl Cl Cl Cl Cl Cl Cl Cl Cl Cl O Cl Cl Cl Cl Cl Cl Cl Cl Cl O Cl Cl Cl Cl Cl Cl Cl Cl, ×2, 20.83, +13.7
Cl Cl O Cl Cl Cl Cl Cl Cl Cl Cl Cl Cl Cl Cl Cl O Cl Cl Cl Cl Cl Cl Cl Cl O Cl Cl Cl Cl Cl Cl Cl Cl O Cl, ×2, 20.72, +11.4
Cl Cl Cl Cl Cl Cl Cl O Cl Cl Cl Cl Cl Cl O Cl Cl Cl Cl O Cl Cl Cl Cl Cl Cl Cl Cl Cl Cl Cl Cl Cl Cl Cl O, ×2, 20.68, +13.5
Cl Cl Cl Cl Cl O Cl Cl Cl Cl Cl Cl Cl Cl Cl Cl Cl Cl O Cl Cl Cl Cl Cl Cl Cl Cl Cl Cl Cl Cl Cl Cl Cl O O, ×2, 20.74, +12.3, left the framework
Cl Cl Cl Cl Cl Cl Cl Cl Cl O Cl Cl Cl Cl Cl Cl Cl Cl O Cl Cl Cl Cl Cl Cl Cl Cl O Cl Cl Cl Cl Cl Cl O Cl, ×2, 20.76, +11.5
Cl O Cl Cl Cl Cl Cl Cl Cl Cl Cl Cl Cl Cl Cl Cl Cl O Cl Cl Cl Cl Cl O Cl Cl Cl Cl Cl Cl Cl Cl Cl Cl Cl O, ×2, 20.59, +10.1, left the framework
Cl Cl O Cl Cl Cl Cl O Cl Cl Cl Cl Cl Cl Cl Cl Cl Cl O Cl Cl Cl Cl Cl Cl Cl Cl Cl Cl Cl Cl Cl Cl Cl O Cl, ×2, 20.87, +13.8
O Cl O Cl Cl Cl Cl Cl Cl Cl Cl Cl Cl Cl Cl Cl Cl Cl Cl Cl Cl Cl Cl Cl Cl Cl Cl O Cl Cl Cl Cl Cl Cl O Cl, ×2, 20.74, +12.5
Cl Cl Cl Cl Cl Cl Cl O Cl Cl Cl Cl Cl Cl O Cl O Cl Cl Cl O Cl Cl Cl Cl Cl Cl Cl Cl Cl Cl Cl Cl Cl Cl Cl, ×2, 20.58, +10.1
O Cl Cl Cl Cl Cl Cl Cl Cl O Cl Cl Cl Cl Cl Cl Cl Cl O Cl O Cl Cl Cl Cl Cl Cl Cl Cl Cl Cl Cl Cl Cl Cl Cl, ×2, 20.72, +12.6
Cl O Cl Cl Cl Cl Cl Cl Cl Cl Cl Cl Cl Cl Cl Cl Cl Cl O Cl Cl Cl O Cl Cl Cl Cl Cl Cl Cl Cl Cl Cl Cl O Cl, ×2, 20.58, +11.4
O Cl Cl Cl Cl Cl Cl Cl Cl Cl Cl Cl Cl Cl Cl Cl Cl Cl O Cl O Cl Cl Cl Cl Cl Cl Cl Cl Cl Cl Cl Cl Cl Cl O, ×2, 20.76, +12.5
O O Cl Cl Cl Cl Cl Cl Cl Cl Cl Cl Cl Cl Cl Cl Cl Cl O Cl Cl Cl Cl Cl Cl Cl Cl O Cl Cl Cl Cl Cl Cl Cl Cl, ×2, 20.75, +13.1
O Cl Cl Cl O Cl Cl Cl Cl Cl Cl Cl Cl Cl Cl Cl O Cl Cl Cl O Cl Cl Cl Cl Cl Cl Cl Cl Cl Cl Cl Cl Cl Cl Cl, ×2, 20.92, +14.7
Cl Cl Cl Cl Cl Cl Cl O Cl Cl Cl Cl Cl Cl O Cl Cl Cl Cl Cl O Cl Cl Cl Cl Cl Cl Cl Cl Cl Cl Cl Cl Cl Cl O, ×2, 20.66, +5.9
Cl Cl Cl Cl Cl Cl Cl Cl Cl Cl Cl Cl Cl Cl Cl Cl Cl Cl O Cl O Cl O Cl Cl Cl Cl Cl Cl Cl Cl Cl Cl Cl Cl O, ×2, 20.99, +11.8
Cl Cl Cl Cl Cl Cl Cl Cl O Cl Cl Cl Cl Cl Cl Cl Cl Cl O O Cl Cl Cl Cl Cl O Cl Cl Cl Cl Cl Cl Cl Cl Cl Cl, ×2, 20.71, +11.4
Cl O Cl Cl Cl Cl Cl Cl Cl Cl Cl Cl Cl Cl Cl Cl Cl Cl Cl Cl Cl Cl O Cl Cl Cl Cl Cl Cl Cl Cl O O Cl Cl Cl, ×2, 20.60, +10.2
Cl O Cl Cl Cl Cl Cl Cl Cl O Cl Cl Cl Cl Cl Cl O Cl Cl Cl Cl Cl Cl Cl Cl Cl Cl O Cl Cl Cl Cl Cl Cl Cl Cl, ×2, 21.00, +10.4
Cl Cl Cl Cl Cl Cl Cl O Cl Cl Cl Cl Cl Cl Cl Cl O Cl Cl Cl Cl Cl Cl Cl Cl O Cl Cl Cl Cl Cl Cl Cl Cl O Cl, ×1, 20.67, +6.0
Cl O Cl Cl Cl Cl Cl Cl Cl Cl Cl Cl Cl Cl Cl Cl Cl Cl O Cl Cl Cl Cl Cl Cl O Cl Cl Cl Cl Cl O Cl Cl Cl Cl, ×2, 20.68, +13.3
O O Cl Cl Cl Cl Cl Cl Cl O Cl Cl Cl Cl Cl Cl Cl Cl O Cl Cl Cl Cl Cl Cl Cl Cl Cl Cl Cl Cl Cl Cl Cl Cl Cl, ×2, 20.78, +14.8
Cl O Cl Cl O Cl Cl O Cl Cl Cl Cl Cl Cl Cl Cl Cl Cl Cl O Cl Cl Cl Cl Cl Cl Cl Cl Cl Cl Cl Cl Cl Cl Cl Cl, ×2, 20.75, +14.7
Cl Cl Cl Cl Cl Cl Cl Cl Cl Cl Cl Cl Cl Cl Cl Cl Cl Cl Cl Cl O Cl Cl O Cl O Cl Cl Cl Cl Cl Cl Cl Cl Cl O, ×2, 20.71, +12.1, left the framework
Cl O Cl Cl Cl Cl Cl O Cl Cl Cl Cl Cl Cl Cl Cl Cl Cl Cl O Cl Cl Cl Cl Cl Cl O Cl Cl Cl Cl Cl Cl Cl Cl Cl, ×2, 20.74, +12.8
O Cl O Cl Cl Cl Cl Cl Cl Cl Cl Cl Cl Cl Cl Cl O Cl Cl Cl Cl Cl Cl Cl Cl Cl Cl O Cl Cl Cl Cl Cl Cl Cl Cl, ×2, 20.86, +13.3
Cl Cl Cl Cl Cl Cl Cl O Cl Cl Cl Cl Cl Cl O Cl Cl Cl Cl Cl Cl Cl Cl Cl Cl O Cl Cl Cl Cl Cl Cl Cl Cl Cl O, ×2, 20.85, +14.6
Cl Cl Cl Cl Cl O Cl O Cl Cl Cl Cl Cl Cl Cl Cl Cl O Cl Cl Cl Cl Cl Cl Cl Cl Cl Cl Cl Cl Cl Cl Cl Cl Cl O, ×2, 20.65, +8.6, left the framework
O O Cl Cl Cl Cl Cl Cl Cl Cl Cl Cl Cl Cl Cl Cl Cl Cl Cl O Cl Cl Cl Cl Cl Cl Cl O Cl Cl Cl Cl Cl Cl Cl Cl, ×2, 20.81, +9.2
Cl O Cl Cl Cl Cl Cl Cl Cl O Cl Cl Cl Cl Cl Cl Cl Cl O Cl Cl Cl Cl Cl Cl Cl Cl Cl Cl Cl Cl Cl O Cl Cl Cl, ×2, 20.90, +14.2
Cl Cl Cl Cl Cl Cl Cl O O Cl Cl Cl Cl Cl O Cl Cl Cl Cl O Cl Cl Cl Cl Cl Cl Cl Cl Cl Cl Cl Cl Cl Cl Cl Cl, ×2, 20.56, +14.3
O Cl O Cl Cl Cl Cl Cl Cl Cl Cl Cl Cl Cl Cl Cl Cl Cl O Cl O Cl Cl Cl Cl Cl Cl Cl Cl Cl Cl Cl Cl Cl Cl Cl, ×1, 20.68, +8.6
Cl Cl Cl Cl Cl Cl Cl Cl O O Cl Cl Cl Cl Cl Cl Cl Cl Cl O Cl Cl Cl Cl Cl Cl Cl O Cl Cl Cl Cl Cl Cl Cl Cl, ×2, 20.56, +4.9, left the framework
Cl Cl Cl Cl Cl Cl Cl Cl Cl O Cl Cl Cl Cl Cl Cl O Cl O Cl Cl Cl Cl Cl Cl Cl Cl Cl Cl Cl Cl Cl Cl Cl O Cl, ×2, 20.67, +13.6
Cl O Cl Cl Cl Cl Cl O Cl Cl Cl Cl Cl Cl Cl Cl Cl O Cl O Cl Cl Cl Cl Cl Cl Cl Cl Cl Cl Cl Cl Cl Cl Cl Cl, ×2, 20.81, +14.8
O Cl Cl Cl Cl Cl Cl Cl O Cl Cl Cl Cl Cl Cl Cl Cl Cl O O Cl Cl Cl Cl Cl Cl Cl Cl Cl Cl Cl Cl Cl Cl Cl Cl, ×2, 20.99, +13.5
O Cl O Cl Cl Cl Cl Cl Cl Cl Cl Cl Cl Cl Cl Cl Cl Cl O Cl Cl O Cl Cl Cl Cl Cl Cl Cl Cl Cl Cl Cl Cl Cl Cl, ×2, 20.90, +11.9
O Cl O Cl Cl Cl Cl Cl Cl Cl Cl Cl Cl Cl Cl Cl Cl Cl O Cl Cl Cl Cl Cl Cl Cl Cl Cl Cl Cl Cl Cl O Cl Cl Cl, ×2, 20.81, +13.3
O Cl Cl Cl Cl Cl Cl Cl Cl Cl Cl Cl Cl Cl Cl Cl Cl Cl O O Cl Cl Cl Cl Cl Cl Cl Cl Cl Cl Cl Cl Cl Cl O Cl, ×2, 20.88, +14.8
Cl Cl Cl Cl Cl Cl Cl Cl Cl O Cl Cl Cl Cl Cl Cl Cl Cl O Cl Cl Cl Cl Cl Cl Cl Cl O Cl Cl Cl Cl Cl Cl Cl O, ×2, 20.76, +11.2
Cl O Cl Cl Cl Cl Cl O Cl Cl Cl Cl Cl Cl Cl Cl Cl Cl Cl O Cl Cl Cl Cl Cl O Cl Cl Cl Cl Cl Cl Cl Cl Cl Cl, ×1, 20.67, +8.3
Cl Cl Cl Cl Cl Cl Cl Cl Cl O Cl Cl Cl Cl O Cl Cl Cl Cl O Cl Cl Cl Cl Cl Cl Cl O Cl Cl Cl Cl Cl Cl Cl Cl, ×2, 20.86, +12.2
Cl Cl O Cl Cl Cl Cl O Cl Cl Cl Cl Cl Cl O Cl Cl Cl Cl Cl Cl Cl Cl Cl Cl Cl Cl Cl Cl Cl Cl Cl O Cl Cl Cl, ×2, 20.72, +14.2

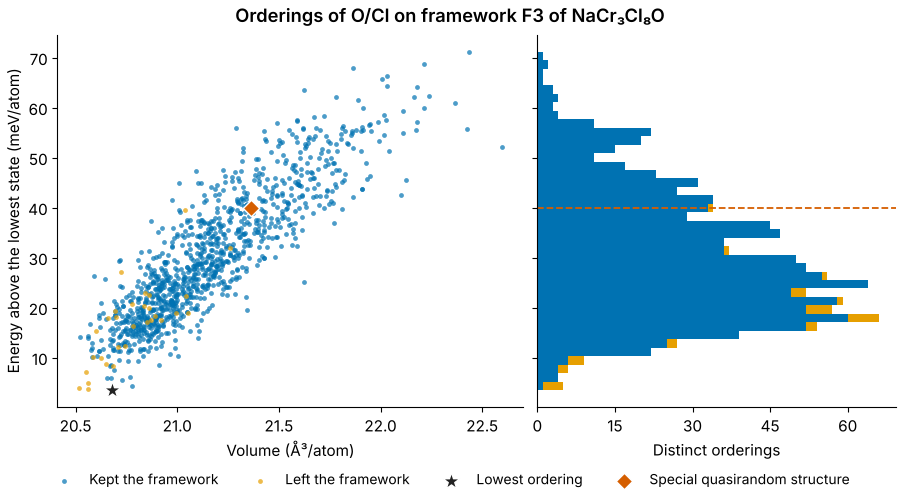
A sample of 1,080 orderings of O/Cl in the 52-atom cell of framework F3, weighted towards low energies, lies from +3.5 to +71.2 meV/atom once relaxed. The special quasirandom structure lies at +39.9. In 31 the atoms left the framework.
